# The orderings of Na3LiGa2Cu3Ag3I12 on framework F1

The nominal charges in Na3LiGa2Cu3Ag3I12 are Na +1, Li +1, Ga +1, Cu +1, Ag +1 and I -1. This lists ways in which its elements can be arranged on one framework, each relaxed, atoms and cell together. These energies come from a learned interatomic potential, not from DFT, and are for static structures at zero pressure.

Framework F1 was taken from state S2. In its cell of 48 atoms, Li, Na, Cu, Ga and Ag share sites, which gives 34631152395840 arrangements. With the shared sites taken as alike it has space group Pm, and 4 symmetry operations map the cell on itself. 4780 distinct ones were relaxed. A lattice cluster expansion proposed most of them, by importance sampling, but every energy is the potential's own. In 2317 the atoms left the framework as they relaxed. Most random orderings don't keep this framework.

The mean cell, in Å and degrees: a 7.695, b 7.695, c 26.829, α 88.1, β 91.9, γ 111.0
Its other atoms, in fractional coordinates:
I 0.583 0.417 0.543
I 0.637 0.863 0.961
I 0.572 0.928 0.623
I 0.605 0.895 0.778
I 0.578 0.422 0.697
I 0.621 0.379 0.874
I 0.650 0.350 0.049
I 0.553 0.947 0.452
I 0.656 0.844 0.132
I 0.661 0.839 0.279
I 0.656 0.344 0.221
I 0.543 0.457 0.390
I 0.083 0.917 0.543
I 0.137 0.363 0.961
I 0.072 0.428 0.623
I 0.105 0.395 0.778
I 0.078 0.922 0.697
I 0.121 0.879 0.874
I 0.150 0.850 0.049
I 0.053 0.447 0.452
I 0.156 0.344 0.132
I 0.161 0.339 0.279
I 0.156 0.844 0.221
I 0.043 0.957 0.390
The shared sites:
1 0.392 0.108 0.965
2 0.714 0.286 0.782
3 0.707 0.293 0.624
4 0.693 0.807 0.536
5 0.713 0.787 0.697
6 0.724 0.776 0.866
7 0.690 0.310 0.462
8 0.382 0.118 0.317
9 0.407 0.093 0.137
10 0.900 0.100 0.044
11 0.930 0.070 0.205
12 0.813 0.187 0.354
13 0.892 0.608 0.965
14 0.214 0.786 0.782
15 0.207 0.793 0.624
16 0.193 0.307 0.536
17 0.213 0.287 0.697
18 0.224 0.276 0.866
19 0.190 0.810 0.462
20 0.882 0.618 0.317
21 0.907 0.593 0.137
22 0.400 0.600 0.044
23 0.430 0.570 0.205
24 0.313 0.687 0.354

Each line gives the elements on the shared sites in that order, the space group before relaxing if it isn't P1, the number of arrangements that symmetry makes the same as this one, the relaxed volume in Å³/atom, and the energy in meV per atom above the lowest state of Na3LiGa2Cu3Ag3I12 that the search found. These are the 100 lowest of the 4780, in no order.

Ga Cu Cu Cu Ag Ag Ag Li Na Ga Na Na Ga Cu Cu Cu Ag Ag Ag Li Na Ga Na Na, Pm, ×1, 31.59, +1.8
Na Cu Ag Ag Cu Ag Cu Ga Na Na Li Ga Na Ag Cu Ag Cu Ag Cu Ga Na Na Li Ga, Cm, ×2, 30.88, 0.0
Na Ag Cu Ag Cu Ag Cu Ga Na Na Na Ga Na Ag Cu Ag Cu Ag Cu Ga Na Li Li Ga, Cm, ×2, 30.85, +0.9
Na Cu Cu Cu Cu Ag Ag Ga Na Na Li Ga Na Cu Ag Cu Ag Ag Ag Ga Na Na Li Ga, ×4, 30.95, +1.9
Na Cu Cu Cu Ag Ag Ag Ga Na Na Li Ga Na Ag Cu Ag Cu Ag Cu Ga Na Na Li Ga, ×4, 30.89, +1.2
Na Cu Cu Ag Cu Ag Cu Ga Na Li Li Ga Na Ag Cu Ag Ag Ag Cu Ga Na Na Na Ga, ×4, 30.89, +1.3
Ga Cu Cu Ag Cu Ag Ag Na Na Na Na Ga Ga Cu Ag Cu Ag Ag Cu Li Na Na Li Ga, ×4, 31.72, +1.8
Na Cu Ag Ag Cu Ag Cu Ga Na Na Na Ga Na Cu Cu Cu Ag Ag Ag Ga Na Li Li Ga, ×4, 30.93, +1.3
Na Cu Cu Ag Ag Ag Ag Ga Na Na Li Ga Na Cu Cu Cu Ag Cu Ag Ga Na Na Li Ga, Cm, ×2, 31.00, +1.7
Ga Cu Ag Cu Cu Ag Ag Na Li Na Na Ga Ga Cu Ag Cu Cu Ag Ag Na Na Na Li Ga, ×4, 31.63, +1.1
Ga Cu Cu Ag Cu Ag Ag Na Ga Na Na Ga Ga Cu Ag Cu Ag Ag Cu Li Na Na Na Li, ×4, 31.67, +2.0
Na Ag Cu Ag Cu Li Cu Ga Na Na Li Ga Na Ag Cu Ag Cu Ag Cu Ga Na Na Ag Ga, ×4, 30.84, +1.5
Ga Cu Ag Cu Cu Ag Ag Li Na Ga Na Na Ga Cu Ag Cu Cu Ag Ag Na Na Ga Li Na, ×4, 31.59, +1.8
Li Cu Ag Ag Cu Ag Cu Ga Na Na Na Ga Na Ag Cu Ag Cu Ag Cu Ga Na Na Li Ga, ×4, 30.93, +2.0
Ga Cu Ag Cu Cu Ag Ag Li Na Na Na Ga Ga Cu Ag Cu Cu Ag Ag Li Na Na Na Ga, Pm, ×1, 31.64, +0.7
Ga Cu Ag Cu Ag Cu Ag Na Na Na Li Ga Ga Cu Ag Cu Cu Ag Ag Li Na Na Na Ga, ×4, 31.74, +1.5
Na Cu Ag Ag Ag Cu Cu Ga Na Na Na Ga Li Ag Cu Ag Cu Ag Cu Ga Na Na Li Ga, ×4, 30.97, +1.8
Na Cu Ag Ag Cu Ag Cu Ga Na Na Li Ga Na Ag Cu Ag Cu Ag Cu Ga Na Li Na Ga, Cm, ×2, 30.89, +1.4
Na Cu Ag Ag Cu Ag Cu Ga Na Li Na Ga Na Ag Cu Ag Cu Ag Cu Ga Na Na Li Ga, Cm, ×2, 30.89, +1.5
Na Cu Ag Ag Cu Ag Cu Ga Na Na Na Ga Na Ag Cu Ag Cu Ag Cu Ga Li Na Li Ga, ×4, 30.95, +2.0
Ga Cu Ag Cu Cu Ag Ag Na Na Na Li Ga Ga Cu Ag Cu Cu Ag Ag Na Na Na Li Ga, Pm, ×1, 31.65, +1.5
Na Cu Cu Ag Cu Ag Ag Ga Na Na Li Ga Na Cu Ag Cu Ag Ag Cu Ga Na Na Li Ga, ×4, 30.90, +0.9
Na Cu Cu Ag Cu Ag Cu Ga Na Na Na Ga Na Ag Cu Ag Ag Ag Cu Ga Na Li Li Ga, ×4, 30.88, +1.1
Na Ag Cu Ag Cu Ag Cu Ga Li Na Li Ga Na Ag Cu Ag Cu Ag Cu Ga Na Na Na Ga, ×4, 30.93, +2.0
Na Ag Cu Ag Cu Ag Cu Ga Na Na Li Ga Na Ag Cu Ag Cu Cu Ag Ga Na Na Li Ga, ×4, 30.90, +1.3
Na Ag Cu Ag Cu Ag Cu Ga Na Na Li Ga Na Ag Cu Cu Ag Ag Cu Ga Na Na Li Ga, Cm, ×2, 30.92, +1.4
Ga Cu Cu Cu Ag Ag Ag Na Na Na Li Ga Ga Ag Cu Cu Ag Cu Ag Na Li Na Na Ga, ×4, 31.69, +2.0
Ga Cu Cu Cu Ag Ag Ag Li Na Na Li Ga Ga Cu Cu Ag Cu Ag Ag Na Na Na Na Ga, ×4, 31.62, +1.5
Na Ag Cu Ag Cu Ag Cu Ga Na Na Ag Ga Na Li Cu Ag Cu Ag Cu Ga Na Na Li Ga, Cm, ×2, 30.79, +1.6
Ga Cu Ag Cu Ag Ag Ag Li Ga Na Na Na Ga Cu Cu Cu Cu Ag Ag Li Ga Na Na Na, ×4, 31.60, +1.8
Na Cu Cu Ag Cu Ag Ag Ga Na Na Li Ga Na Cu Ag Cu Cu Ag Ag Ga Na Na Li Ga, ×4, 30.91, +1.8
Na Cu Cu Ag Ag Ag Ag Ga Na Na Na Ga Na Cu Cu Cu Ag Ag Cu Ga Na Li Li Ga, ×4, 30.94, +1.9
Na Ag Cu Ag Cu Ag Cu Ga Na Na Li Ga Na Ag Ag Cu Ag Cu Cu Ga Na Na Li Ga, ×4, 31.01, +1.9
Na Cu Ag Ag Cu Ag Ag Ga Na Li Li Ga Na Cu Cu Ag Cu Ag Cu Ga Na Na Na Ga, Cm, ×2, 30.85, +1.8
Na Ag Cu Cu Ag Cu Ag Ga Na Na Li Ga Na Cu Cu Ag Cu Ag Ag Ga Na Na Li Ga, ×4, 30.97, +1.8
Na Cu Cu Cu Cu Ag Ag Ga Na Na Li Ga Na Ag Cu Ag Ag Ag Cu Ga Na Na Li Ga, ×4, 30.90, +1.9
Na Ag Cu Ag Ag Ag Cu Ga Na Na Li Ga Na Cu Cu Ag Ag Cu Cu Ga Na Na Li Ga, ×4, 31.01, +0.9
Na Cu Cu Ag Cu Ag Cu Ga Na Na Li Ga Na Cu Ag Ag Ag Ag Cu Ga Na Na Li Ga, ×4, 30.90, +0.5
Na Cu Cu Ag Cu Ag Ag Ga Na Na Li Ga Na Cu Cu Ag Ag Ag Cu Ga Na Na Li Ga, ×4, 30.85, +0.8
Na Cu Cu Ag Ag Ag Cu Ga Na Na Ag Ga Na Li Cu Ag Cu Ag Cu Ga Na Na Li Ga, ×4, 30.81, +1.9
Na Cu Ag Ag Cu Cu Cu Ga Na Na Li Ga Na Ag Cu Ag Ag Ag Cu Ga Na Na Li Ga, ×4, 30.98, +1.4
Na Cu Ag Ag Ag Ag Cu Ga Na Na Li Ga Na Cu Cu Ag Cu Ag Cu Ga Na Li Na Ga, ×4, 30.92, +1.8
Na Cu Cu Ag Cu Ag Ag Ga Na Na Li Ga Na Ag Cu Ag Cu Ag Cu Ga Na Na Li Ga, Cm, ×2, 30.83, +0.7
Na Ag Cu Cu Ag Cu Ag Ga Na Na Li Ga Na Ag Cu Ag Cu Ag Cu Ga Na Na Li Ga, ×4, 30.96, +1.7
Na Cu Ag Ag Cu Ag Cu Ga Na Na Li Ga Na Ag Ag Cu Cu Ag Cu Ga Na Na Li Ga, ×4, 30.94, +1.3
Na Cu Cu Ag Cu Ag Cu Ga Na Na Li Ga Na Ag Ag Ag Cu Ag Cu Ga Na Na Li Ga, Cm, ×2, 30.90, +0.9
Ga Cu Ag Cu Ag Ag Cu Na Li Na Na Ga Ga Ag Cu Cu Cu Ag Ag Na Na Na Li Ga, ×4, 31.69, +1.9
Ga Cu Ag Cu Cu Ag Ag Li Na Na Na Ga Ga Ag Cu Cu Ag Cu Ag Na Na Na Li Ga, ×4, 31.72, +1.7
Na Cu Cu Cu Ag Ag Ag Ga Na Na Li Ga Na Cu Cu Cu Ag Ag Ag Ga Na Na Li Ga, Pm, ×1, 30.96, +1.3
Na Ag Cu Ag Ag Cu Cu Ga Na Na Li Ga Na Ag Cu Ag Cu Ag Cu Ga Na Na Li Ga, Cm, ×2, 30.97, +0.5
Na Li Cu Ag Cu Ag Cu Ga Na Na Ag Ga Na Ag Cu Ag Cu Ag Cu Ga Na Na Li Ga, Cm, ×2, 30.78, +1.7
Ga Cu Cu Cu Cu Ag Ag Li Na Na Na Ga Ga Ag Ag Cu Cu Ag Ag Li Na Na Na Ga, Cm, ×2, 31.64, +2.0
Na Cu Cu Ag Cu Ag Ag Ga Na Na Li Ga Na Cu Ag Ag Cu Ag Cu Ga Na Li Na Ga, Cm, ×2, 30.88, +1.8
Na Cu Ag Ag Cu Ag Cu Ga Na Na Li Ga Li Ag Cu Ag Cu Ag Cu Ga Na Na Na Ga, ×4, 30.93, +1.9
Na Cu Ag Cu Cu Ag Cu Ga Na Na Li Ga Na Ag Cu Cu Ag Ag Ag Ga Na Na Li Ga, ×4, 30.95, +2.0
Na Cu Ag Ag Cu Cu Cu Ga Na Na Li Ga Na Ag Ag Ag Cu Ag Cu Ga Na Na Li Ga, ×4, 30.96, +1.4
Na Cu Ag Ag Cu Ag Cu Ga Na Na Li Ga Na Ag Cu Ag Cu Li Cu Ga Na Na Ag Ga, ×4, 30.84, +1.7
Na Cu Ag Ag Cu Cu Ag Ga Na Na Li Ga Na Ag Cu Ag Cu Ag Cu Ga Na Na Li Ga, ×4, 30.92, +1.6
Na Cu Cu Ag Ag Cu Cu Ga Na Na Li Ga Na Cu Cu Ag Ag Ag Ag Ga Na Na Li Ga, ×4, 30.95, +1.0
Na Cu Ag Ag Cu Ag Cu Ga Na Na Na Ga Na Ag Cu Ag Cu Ag Cu Ga Na Li Li Ga, Cm, ×2, 30.86, +0.7
Na Ag Cu Ag Cu Ag Cu Ga Na Na Li Ga Na Ag Cu Ag Cu Ag Cu Ga Na Na Li Ga, Pm, ×1, 30.87, 0.0
Na Cu Ag Ag Cu Ag Ag Ga Na Na Li Ga Na Cu Ag Cu Cu Ag Cu Ga Na Na Li Ga, ×4, 30.93, +1.3
Na Cu Ag Ag Cu Ag Cu Ga Na Na Li Ga Na Cu Cu Ag Ag Cu Ag Ga Na Na Li Ga, ×4, 30.94, +1.0
Ga Cu Cu Cu Cu Ag Ag Na Li Na Na Ga Ga Cu Ag Cu Ag Ag Ag Na Na Na Li Ga, ×4, 31.63, +1.4
Na Cu Cu Ag Cu Ag Cu Ga Na Na Li Ga Na Ag Cu Ag Cu Ag Ag Ga Na Na Li Ga, Cm, ×2, 30.84, +1.1
Na Cu Ag Ag Cu Ag Cu Ga Na Na Li Ga Na Ag Cu Ag Ag Cu Cu Ga Na Na Li Ga, ×4, 30.97, +0.5
Na Cu Ag Ag Cu Ag Cu Ga Na Na Li Ga Na Ag Cu Cu Cu Ag Ag Ga Na Na Li Ga, ×4, 30.90, +1.2
Na Cu Ag Ag Cu Ag Cu Ga Na Li Li Ga Na Ag Cu Ag Cu Ag Cu Ga Na Na Na Ga, Cm, ×2, 30.87, +0.8
Na Cu Ag Ag Cu Cu Cu Ga Na Na Li Ga Na Cu Ag Ag Cu Ag Ag Ga Na Na Li Ga, ×4, 30.91, +2.0
Na Cu Cu Cu Cu Ag Ag Ga Na Na Li Ga Na Cu Ag Ag Ag Ag Cu Ga Na Na Li Ga, ×4, 30.92, +1.5
Ga Cu Ag Cu Ag Ag Ag Na Na Na Li Ga Ga Cu Cu Cu Cu Ag Ag Na Na Na Li Ga, ×4, 31.64, +1.7
Na Cu Ag Ag Cu Ag Cu Ga Na Na Li Ga Na Ag Cu Ag Cu Cu Ag Ga Na Na Li Ga, ×4, 30.93, +1.3
Na Cu Ag Ag Cu Ag Cu Ga Na Na Li Ga Na Ag Cu Cu Ag Ag Cu Ga Na Na Li Ga, ×4, 30.93, +0.9
Na Cu Ag Ag Cu Ag Cu Ga Li Na Li Ga Na Ag Cu Ag Cu Ag Cu Ga Na Na Na Ga, ×4, 30.94, +2.0
Ga Cu Cu Cu Ag Ag Ag Li Li Na Na Ga Ga Cu Cu Cu Ag Ag Ag Na Na Na Na Ga, Cm, ×2, 31.64, +1.3
Li Cu Ag Cu Cu Ag Ag Ga Na Na Na Ga Na Cu Ag Cu Cu Ag Ag Ga Na Li Na Ga, ×4, 31.56, +1.9
Na Cu Ag Cu Cu Ag Ag Ga Na Li Li Ga Na Cu Ag Ag Cu Ag Cu Ga Na Na Na Ga, ×4, 30.94, +1.8
Na Cu Ag Cu Cu Ag Ag Ga Na Na Li Ga Na Cu Ag Cu Cu Ag Ag Ga Na Na Li Ga, Pm, ×1, 30.98, +1.7
Na Ag Cu Ag Ag Cu Cu Ga Na Na Li Ga Na Cu Cu Ag Cu Ag Ag Ga Na Na Li Ga, ×4, 30.92, +0.8
Na Ag Cu Ag Cu Ag Cu Ga Na Li Na Ga Na Ag Cu Ag Cu Ag Cu Ga Na Na Li Ga, Cm, ×2, 30.88, +1.6
Na Ag Cu Ag Cu Cu Cu Ga Na Na Li Ga Na Ag Cu Ag Ag Ag Cu Ga Na Na Li Ga, Cm, ×2, 30.97, +1.4
Ga Ag Cu Cu Ag Ag Ag Na Na Na Li Ga Ga Cu Ag Cu Cu Ag Cu Li Na Na Na Ga, ×4, 31.71, +1.9
Na Cu Ag Ag Cu Ag Cu Ga Na Na Li Ga Na Li Cu Ag Cu Ag Cu Ga Na Na Ag Ga, Cm, ×2, 30.79, +1.8
Ga Cu Ag Cu Cu Ag Cu Li Na Na Na Ga Ga Ag Ag Cu Cu Ag Ag Na Na Na Li Ga, ×4, 31.73, +1.9
Na Cu Cu Ag Ag Ag Cu Ga Na Na Li Ga Na Cu Cu Ag Ag Ag Cu Ga Na Na Li Ga, Pm, ×1, 30.95, +0.2
Ga Cu Cu Ag Cu Ag Ag Na Ga Na Na Na Ga Cu Ag Cu Ag Ag Cu Li Ga Na Na Li, ×4, 31.63, +1.9
Na Cu Ag Ag Cu Ag Cu Ga Na Na Li Ga Na Cu Ag Ag Cu Ag Cu Ga Na Na Li Ga, Pm, ×1, 30.86, +0.2
Na Cu Ag Ag Cu Ag Ag Ga Na Na Li Ga Na Cu Cu Ag Cu Ag Cu Ga Na Na Li Ga, Cm, ×2, 30.86, +1.2
Na Ag Cu Ag Cu Ag Cu Ga Na Na Li Ga Na Ag Ag Cu Cu Ag Cu Ga Na Na Li Ga, ×4, 30.93, +1.6
Na Ag Cu Ag Cu Ag Ag Ga Na Na Li Ga Na Ag Cu Cu Cu Ag Cu Ga Na Na Li Ga, ×4, 30.87, +1.7
Na Cu Ag Ag Ag Ag Cu Ga Na Na Li Ga Na Ag Cu Cu Cu Ag Cu Ga Na Na Li Ga, ×4, 30.95, +1.6
Na Cu Cu Ag Cu Ag Ag Ga Na Na Li Ga Na Cu Cu Cu Ag Ag Ag Ga Na Na Li Ga, Cm, ×2, 30.91, +1.2
Na Cu Ag Ag Cu Li Cu Ga Na Na Ag Ga Na Ag Cu Ag Cu Ag Cu Ga Na Na Li Ga, ×4, 30.85, +1.7
Na Ag Cu Ag Cu Ag Cu Ga Na Na Li Ga Na Ag Ag Ag Cu Cu Cu Ga Na Na Li Ga, ×4, 30.96, +1.1
Ga Cu Ag Cu Ag Cu Ag Na Na Na Li Ga Ga Cu Cu Cu Ag Ag Ag Na Na Na Li Ga, ×4, 31.74, +2.0
Na Ag Cu Ag Ag Ag Cu Ga Na Na Li Ga Na Cu Cu Ag Cu Ag Cu Ga Na Na Li Ga, ×4, 30.93, +0.5
Na Cu Cu Ag Ag Ag Cu Ga Na Li Na Ga Na Cu Cu Ag Ag Ag Cu Ga Na Na Li Ga, Cm, ×2, 30.94, +1.6
Ga Cu Ag Cu Ag Ag Cu Li Na Na Li Ga Ga Cu Cu Cu Ag Ag Ag Na Na Na Na Ga, ×4, 31.74, +1.7
Na Cu Cu Cu Ag Ag Cu Ga Na Na Li Ga Na Cu Cu Ag Ag Ag Ag Ga Na Na Li Ga, ×4, 30.93, +1.1
Na Cu Ag Cu Cu Ag Ag Ga Na Na Li Ga Na Ag Cu Ag Cu Ag Cu Ga Na Na Li Ga, ×4, 30.90, +1.5

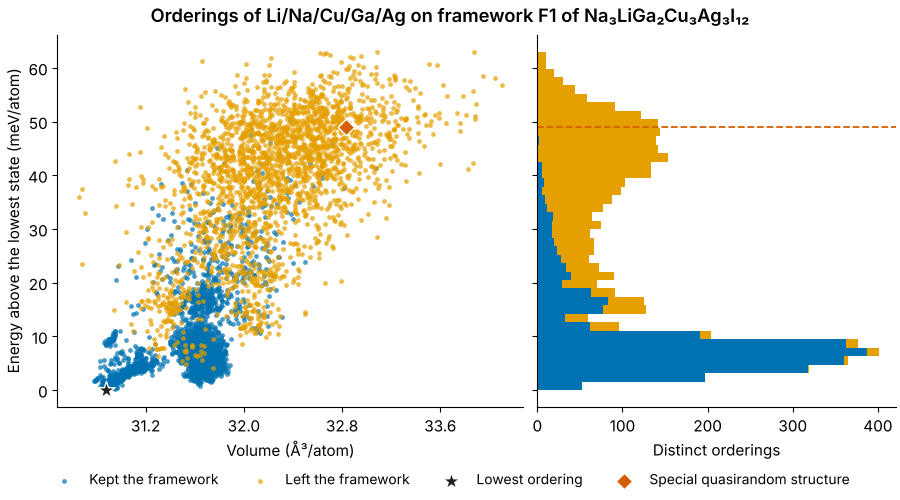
A sample of 4,780 orderings of Li/Na/Cu/Ga/Ag in the 48-atom cell of framework F1, weighted towards low energies, lies from 0.0 to +63.0 meV/atom once relaxed. The special quasirandom structure lies at +48.9. In 2,317 the atoms left the framework.
